# Phonon polaritons: Sr2SnB12O21, polymorph F1

The nominal charges in Sr2SnB12O21 are Sr +2, Sn +2, B +3 and O -2.

The state of this polymorph that was run is F1-1.

The modes are from r²SCAN+rVV10, and the response to a field from r²SCAN, in our DFT code.

Light and a polar vibration of the same frequency mix into a phonon polariton. Its wave vector is k = 2πν√ε(ν), where ε(ν) is ε∞ plus each mode's S/(ν₀² − ν²). The strengths S follow from the Born charges and the modes, and are printed in the log of the infrared spectrum.

With ε∞ of 3.284, 3.280 and 3.302 along x, y and z, and without damping, these give the following. A dash marks a negative permittivity, at which no wave travels. Only the diagonal is used, which is approximate in a crystal of this low symmetry.

| cm⁻¹ | ε xx | ε yy | ε zz | k/2π along x, y, z's fields (cm⁻¹) |
| --- | --- | --- | --- | --- |
| 20.4 | 96.41 | 34.32 | 88.78 | 200 120 192 |
| 40.4 | -15.39 | 3.28 | -12.94 | – 73 – |
| 60.4 | 2.94 | 8.94 | 3.81 | 104 181 118 |
| 80.4 | 8.62 | 11.71 | 9.40 | 236 275 247 |
| 100.4 | 18.60 | 25.93 | -3.30 | 433 511 – |
| 120.4 | -17.55 | -32.34 | 7.47 | – – 329 |
| 140.4 | 12.93 | 10.50 | 19.62 | 505 455 622 |
| 160.4 | 108.31 | 610.53 | 735.41 | 1669 3963 4350 |
| 180.4 | 0.30 | -0.29 | 0.58 | 98 – 137 |
| 200.4 | 2.82 | 1.65 | 1.13 | 337 258 213 |
| 220.4 | 3.98 | 3.25 | 3.11 | 440 397 389 |
| 240.4 | 4.95 | 4.12 | 4.31 | 535 488 499 |
| 260.4 | 8.16 | 5.54 | 8.60 | 744 613 764 |
| 280.4 | 4.45 | 4.71 | 4.40 | 592 609 588 |
| 300.4 | 5.76 | 6.66 | 5.82 | 721 775 725 |
| 320.4 | 5.40 | 3.54 | 5.52 | 745 603 752 |
| 340.4 | 6.29 | 5.49 | 6.21 | 854 798 848 |
| 360.4 | 4.59 | 5.20 | 5.05 | 772 822 810 |
| 380.4 | 6.28 | 5.77 | 7.58 | 953 913 1047 |
| 400.4 | 6.83 | 6.13 | 6.69 | 1046 992 1036 |
| 420.4 | 6.65 | 6.25 | 6.79 | 1084 1051 1095 |
| 440.4 | 7.14 | 6.39 | 6.43 | 1176 1113 1116 |
| 460.4 | 7.38 | 5.97 | 6.73 | 1251 1125 1195 |
| 480.4 | 7.41 | 6.59 | 7.49 | 1308 1233 1315 |
| 500.4 | 9.65 | 6.95 | 9.27 | 1554 1319 1523 |
| 520.4 | 4.03 | 4.90 | 7.87 | 1045 1152 1460 |
| 540.4 | 10.11 | 7.72 | 9.60 | 1719 1502 1674 |
| 560.4 | 8.79 | 7.95 | 9.27 | 1661 1581 1707 |
| 580.4 | 10.68 | 7.91 | 5.83 | 1897 1633 1402 |
| 600.4 | 13.75 | 10.47 | 11.68 | 2226 1943 2052 |
| 620.4 | 45.78 | 20.54 | 23.08 | 4197 2812 2981 |
| 640.4 | 17.66 | 16.74 | 18.19 | 2692 2620 2731 |
| 660.4 | -5.14 | -7.87 | -7.24 | – – – |
| 680.4 | 6.72 | 4.22 | 10.04 | 1764 1397 2156 |
| 700.4 | 44.96 | 10.43 | 20.80 | 4696 2262 3195 |
| 720.4 | 19.14 | 9.54 | 10.59 | 3151 2225 2344 |
| 740.4 | 52.55 | 21.98 | 48.11 | 5367 3471 5136 |
| 760.4 | 7.36 | 4.68 | -5.67 | 2064 1644 – |
| 780.4 | 7.97 | 11.05 | 6.57 | 2203 2595 2000 |
| 800.4 | 38.53 | 21.54 | 8.47 | 4968 3715 2329 |
| 820.4 | -22.41 | 1.56 | -6.67 | – 1025 – |
| 840.4 | -2.92 | 5.69 | 1.20 | – 2004 921 |
| 860.4 | 1.74 | 7.37 | 5.53 | 1135 2337 2023 |
| 880.4 | 10.07 | 21.91 | 43.13 | 2794 4121 5782 |
| 900.4 | 0.18 | 6.56 | -5.92 | 385 2306 – |
| 920.4 | -60.19 | -172.87 | -172.74 | – – – |
| 940.4 | 6.02 | 12.16 | 3.58 | 2307 3280 1779 |
| 960.4 | -0.48 | 22.84 | 1.46 | – 4590 1159 |
| 980.4 | 12.18 | -1.61 | 11.48 | 3422 – 3322 |
| 1000.4 | 1.31 | 16.15 | 11.38 | 1146 4020 3375 |
| 1020.4 | -42.74 | -1031.59 | -26.47 | – – – |
| 1040.4 | 28.31 | -15.31 | 29.76 | 5535 – 5675 |
| 1060.4 | -3.96 | -4.06 | 2.45 | – – 1661 |
| 1080.4 | 1.34 | -8.25 | -2.84 | 1248 – – |
| 1100.4 | -12.12 | -5.34 | -1.52 | – – – |
| 1120.4 | -1.34 | -1.74 | -2.23 | – – – |
| 1140.4 | 0.46 | -0.74 | -4.70 | 772 – – |
| 1160.4 | -13.52 | -5.59 | -7.05 | – – – |
| 1180.4 | -0.84 | 0.50 | -0.38 | – 836 – |
| 1200.4 | -1.16 | 1.82 | 0.58 | – 1618 916 |
| 1220.4 | -2.47 | -53.44 | -42.04 | – – – |
| 1240.4 | 0.03 | -4.65 | -1.09 | 214 – – |
| 1260.4 | 0.25 | -2.42 | -0.40 | 632 – – |
| 1280.4 | 0.59 | -1.11 | 0.24 | 985 – 624 |
| 1300.4 | 0.81 | -0.48 | 0.57 | 1174 – 983 |
| 1320.4 | 1.00 | -0.06 | 0.82 | 1317 – 1192 |
| 1340.4 | 1.15 | 0.25 | 1.01 | 1436 676 1346 |
| 1360.4 | 1.28 | 0.51 | 1.17 | 1540 968 1471 |
| 1380.4 | 1.40 | 0.71 | 1.31 | 1632 1167 1578 |
| 1400.4 | 1.50 | 0.89 | 1.43 | 1716 1322 1673 |
| 1420.4 | 1.59 | 1.04 | 1.53 | 1793 1451 1758 |
| 1440.4 | 1.68 | 1.18 | 1.63 | 1866 1564 1837 |
| 1460.4 | 1.75 | 1.30 | 1.71 | 1935 1663 1910 |
| 1480.4 | 1.82 | 1.40 | 1.79 | 2000 1754 1979 |
| 1500.4 | 1.89 | 1.50 | 1.86 | 2062 1838 2045 |
| 1520.4 | 1.95 | 1.59 | 1.92 | 2122 1915 2107 |
| 1540.4 | 2.00 | 1.67 | 1.98 | 2180 1989 2168 |
| 1560.4 | 2.05 | 1.74 | 2.03 | 2236 2058 2226 |
| 1580.4 | 2.10 | 1.81 | 2.09 | 2291 2124 2282 |
| 1600.4 | 2.15 | 1.87 | 2.13 | 2344 2188 2337 |
| 1620.4 | 2.19 | 1.93 | 2.18 | 2397 2249 2391 |
| 1640.4 | 2.23 | 1.98 | 2.22 | 2448 2308 2443 |
| 1660.4 | 2.26 | 2.03 | 2.26 | 2498 2365 2494 |

Where some of the whole tensor's principal values are negative and others positive the crystal is hyperbolic, and guides light on cones. These are the ranges over which the number of negative values stays the same, leaving out those narrower than 3 cm⁻¹:

| From (cm⁻¹) | To (cm⁻¹) | Signs |
| --- | --- | --- |
| 27 | 71 | one principal value negative |
| 98 | 104 | one principal value negative |
| 118 | 132 | one principal value negative |
| 132 | 149 | one principal value negative |
| 150 | 156 | two negative |
| 156 | 160 | one principal value negative |
| 161 | 176 | two negative |
| 182 | 204 | one principal value negative |
| 624 | 631 | one principal value negative |
| 632 | 635 | one principal value negative |
| 656 | 659 | two negative |
| 660 | 667 | two negative |
| 667 | 680 | one principal value negative |
| 687 | 695 | one principal value negative |
| 702 | 705 | one principal value negative |
| 745 | 768 | one principal value negative |
| 769 | 783 | one principal value negative |
| 784 | 791 | one principal value negative |
| 793 | 797 | one principal value negative |
| 797 | 803 | two negative |
| 808 | 818 | one principal value negative |
| 818 | 826 | two negative |
| 827 | 833 | two negative |
| 834 | 842 | two negative |
| 843 | 848 | one principal value negative |
| 848 | 853 | two negative |
| 853 | 860 | one principal value negative |
| 875 | 879 | one principal value negative |
| 886 | 894 | one principal value negative |
| 895 | 915 | one principal value negative |
| 920 | 925 | one principal value negative |
| 929 | 938 | one principal value negative |
| 946 | 970 | one principal value negative |
| 970 | 980 | two negative |
| 980 | 985 | one principal value negative |
| 986 | 994 | two negative |
| 994 | 1002 | one principal value negative |
| 1006 | 1014 | one principal value negative |
| 1020 | 1036 | one principal value negative |
| 1037 | 1043 | one principal value negative |
| 1043 | 1053 | two negative |
| 1055 | 1069 | two negative |
| 1070 | 1074 | all three negative |
| 1077 | 1086 | two negative |
| 1091 | 1097 | one principal value negative |
| 1097 | 1106 | two negative |
| 1108 | 1112 | two negative |
| 1113 | 1117 | all three negative |
| 1117 | 1126 | two negative |
| 1129 | 1133 | two negative |
| 1133 | 1137 | all three negative |
| 1137 | 1157 | two negative |
| 1159 | 1172 | two negative |
| 1178 | 1185 | one principal value negative |
| 1187 | 1190 | all three negative |
| 1190 | 1207 | two negative |
| 1207 | 1211 | two negative |
| 1211 | 1220 | one principal value negative |
| 1220 | 1223 | two negative |
| 1225 | 1252 | two negative |
| 1254 | 1258 | two negative |
| 1259 | 1335 | one principal value negative |

A flat face binds a surface polariton near where ε rises through −1, and a small sphere resonates where it rises through −2. Taking each axis as if it were isotropic, and leaving out crossings that lie within 1 cm⁻¹ of a mode with strength along that axis:

| Axis | ε = −1 (cm⁻¹) | ε = −2 (cm⁻¹) |
| --- | --- | --- |
| x | 52, 124, 134, 158, 175, 270, 548, 628, 664, 705, 759, 793, 815, 847, 849, 873, 891, 899, 936, 959, 998, 1005, 1024, 1051, 1066, 1074, 1090, 1106, 1122, 1137, 1180, 1203, 1208, 1221 | 51, 123, 133, 158, 172, 270, 628, 663, 704, 759, 766, 793, 815, 843, 890, 898, 936, 957, 997, 1004, 1023, 1051, 1064, 1072, 1089, 1106, 1117, 1136, 1176, 1193 |
| y | 36, 151, 185, 625, 653, 665, 753, 814, 883, 890, 922, 931, 981, 987, 1063, 1095, 1124, 1132, 1139, 1166, 1177, 1190, 1222, 1252, 1283 | 35, 151, 179, 183, 625, 652, 664, 752, 813, 883, 889, 922, 930, 980, 987, 1063, 1094, 1106, 1119, 1131, 1136, 1164, 1175, 1189, 1221, 1251, 1264 |
| z | 51, 114, 152, 190, 264, 625, 665, 690, 704, 766, 800, 816, 828, 836, 883, 894, 908, 925, 934, 953, 993, 1009, 1023, 1052, 1056, 1084, 1101, 1122, 1148, 1177, 1190, 1208, 1223, 1241, 1256 | 49, 113, 152, 186, 264, 625, 664, 690, 704, 765, 799, 816, 835, 883, 894, 906, 924, 933, 952, 992, 1008, 1022, 1051, 1056, 1082, 1100, 1121, 1145, 1169, 1173, 1188, 1223, 1234 |

With a break of under 0.5 cm⁻¹ taken as none, the widest band in which ε is under −1 is 26.4–52.4 cm⁻¹ along x, 1254.0–1283.1 cm⁻¹ along y and 26.4–50.5 cm⁻¹ along z. Such a band can end within 1 cm⁻¹ of a mode, and so at a crossing that the table leaves out.

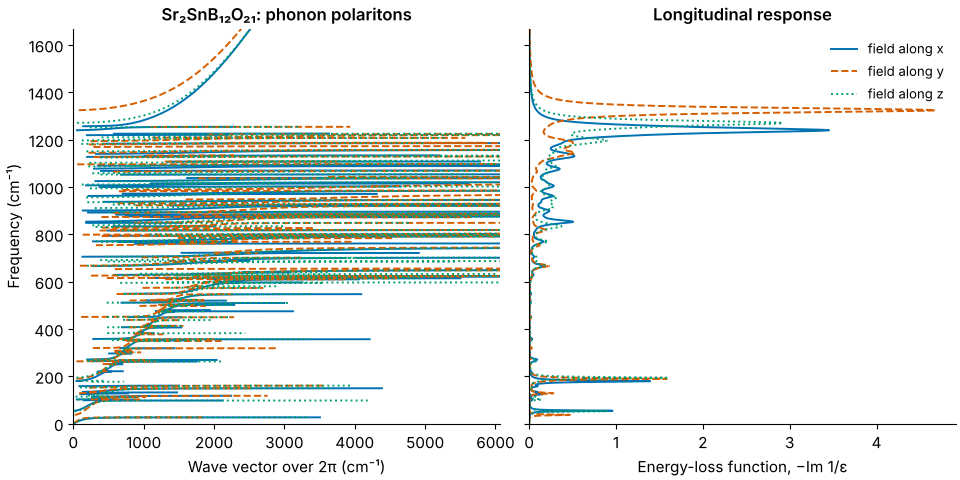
Left: the dispersion of light in polymorph F1 of Sr2SnB12O21, without damping, for a field along each Cartesian axis. No wave travels where a curve is missing. Right: the energy-loss function with the assumed widths, which peaks at the longitudinal frequencies.

The widest ranges over which it is hyperbolic without a break, on a grid with steps of 0.28 cm⁻¹, are 1207–1335, 118–204 and 946–1014 cm⁻¹.
